# Inelastic neutron scattering: HgXe2F6, polymorph S1

The nominal charges in HgXe2F6 are Hg +2, Xe +2 and F -1.

The phonons here are calculated in the learned interatomic potential that was used for the structure search.

A neutron that creates a phonon loses that phonon's energy, so the scattering at each momentum transfer Q maps the spectrum. For one mode of angular frequency ω and eigenvector e, the strength is |Σ b·exp(−Q·U·Q/2)·(Q·e)/√m|²·(n + 1)·ħ/(2ω). Σ runs over the primitive cell's N atoms, b is the natural element's coherent scattering length in pymatgen's table, U the atom's mean square displacement, m its mass and n the mode's occupation. The dynamical matrix is taken at Q with the atoms' positions in its phases, so e already holds the phase factor through which the atoms interfere. S(Q, E) is the sum of the strengths in an energy bin, averaged over the directions of Q, and divided by N and by the bin's width. Modes under 0.1 THz are left out.

## Polymorph S1

The phonons are the learned potential's, from a supercell of 3564 atoms. In each of 40 shells of Q, 0.25 1/Å thick, 100 vectors were drawn at random. The table gives S(Q, E) in thousandths of fm² per meV and atom, averaged over ranges of Q in 1/Å. Empty rows are skipped. Below the optical modes the scattering comes from few of the vectors, and is the least sure. Warming fills the low modes, but its thermal factor also weakens every one-phonon line, so the warm spectrum can lie under the cold one at high energies.

| Energy (meV) | 20 K, Q 0 to 2 | 20 K, Q 2 to 4 | 20 K, Q 4 to 6 | 20 K, Q 6 to 8 | 20 K, Q 8 to 10 | 300 K, Q 2 to 10 |
| --- | --- | --- | --- | --- | --- | --- |
| 0.0 to 1.9 | 0.9 | 34.3 | 25.6 | 128.6 | 275.2 | 427.9 |
| 1.9 to 3.8 | 3.8 | 55.7 | 127.6 | 284.5 | 388.6 | 600.8 |
| 3.8 to 5.7 | 10.4 | 97.4 | 237.3 | 462.7 | 633.1 | 759.3 |
| 5.7 to 7.7 | 12.2 | 100.8 | 235.1 | 442.8 | 610.6 | 569.3 |
| 7.7 to 9.6 | 8.3 | 80.4 | 197.7 | 374.9 | 483.3 | 384.6 |
| 9.6 to 11.5 | 4.9 | 54.7 | 114.6 | 235.1 | 284.1 | 199.6 |
| 11.5 to 13.4 | 7.5 | 65.0 | 158.2 | 267.4 | 357.5 | 180.2 |
| 13.4 to 15.3 | 12.0 | 64.8 | 160.5 | 256.6 | 334.8 | 149.0 |
| 15.3 to 17.2 | 8.0 | 38.9 | 98.4 | 165.7 | 214.3 | 82.5 |
| 17.2 to 19.1 | 1.7 | 13.2 | 35.9 | 61.7 | 83.1 | 34.3 |
| 19.1 to 21.0 | 3.0 | 21.6 | 51.6 | 89.3 | 125.8 | 47.9 |
| 21.0 to 23.0 | 1.2 | 8.7 | 20.7 | 34.7 | 49.7 | 20.9 |
| 23.0 to 24.9 | 1.5 | 10.4 | 25.2 | 40.2 | 58.1 | 23.3 |
| 24.9 to 26.8 | 2.1 | 13.2 | 31.4 | 52.6 | 82.1 | 25.8 |
| 26.8 to 28.7 | 5.2 | 31.0 | 86.2 | 130.9 | 182.0 | 53.0 |
| 28.7 to 30.6 | 4.9 | 32.1 | 81.8 | 127.1 | 180.7 | 49.8 |
| 30.6 to 32.5 | 2.6 | 16.8 | 34.4 | 57.6 | 79.8 | 21.1 |
| 32.5 to 34.4 | 0.5 | 3.1 | 7.8 | 13.8 | 19.9 | 4.7 |
| 34.4 to 36.3 | 0.0 | 0.0 | 0.0 | 0.0 | 0.0 | 0.0 |
| 38.3 to 40.2 | 0.0 | 0.2 | 0.3 | 0.6 | 0.8 | 0.3 |
| 40.2 to 42.1 | 0.0 | 0.3 | 0.5 | 1.1 | 1.2 | 0.5 |
| 42.1 to 44.0 | 0.1 | 0.5 | 1.1 | 1.9 | 2.8 | 0.9 |
| 44.0 to 45.9 | 0.1 | 0.5 | 1.3 | 2.3 | 3.3 | 1.1 |
| 45.9 to 47.8 | 0.1 | 1.0 | 1.9 | 3.7 | 4.1 | 1.6 |
| 47.8 to 49.7 | 0.2 | 1.1 | 3.3 | 5.1 | 8.5 | 2.5 |
| 49.7 to 51.6 | 0.3 | 1.4 | 4.3 | 7.4 | 9.2 | 3.2 |
| 51.6 to 53.6 | 0.2 | 1.4 | 4.5 | 7.4 | 9.8 | 3.1 |
| 53.6 to 55.5 | 0.4 | 2.3 | 6.3 | 9.9 | 13.6 | 4.2 |
| 55.5 to 57.4 | 0.3 | 2.4 | 6.2 | 10.5 | 15.9 | 4.3 |
| 57.4 to 59.3 | 0.5 | 2.5 | 7.4 | 10.3 | 17.2 | 4.8 |
| 59.3 to 61.2 | 1.1 | 4.6 | 11.9 | 19.9 | 32.0 | 7.8 |
| 61.2 to 63.1 | 2.8 | 17.9 | 47.2 | 87.0 | 123.4 | 27.8 |
| 63.1 to 65.0 | 1.8 | 11.2 | 28.0 | 45.5 | 57.9 | 14.9 |
| 65.0 to 66.9 | 0.8 | 4.2 | 9.6 | 16.5 | 27.1 | 5.5 |
| 66.9 to 68.9 | 0.2 | 1.3 | 4.2 | 4.7 | 11.1 | 2.0 |
| 68.9 to 70.8 | 0.1 | 0.6 | 1.2 | 1.8 | 3.7 | 0.7 |
| 70.8 to 72.7 | 0.0 | 0.1 | 0.3 | 0.3 | 0.6 | 0.1 |
| 72.7 to 74.6 | 0.0 | 0.0 | 0.0 | 0.0 | 0.3 | 0.0 |
| 74.6 to 76.5 | 0.0 | 0.0 | 0.0 | 0.0 | 0.0 | 0.0 |

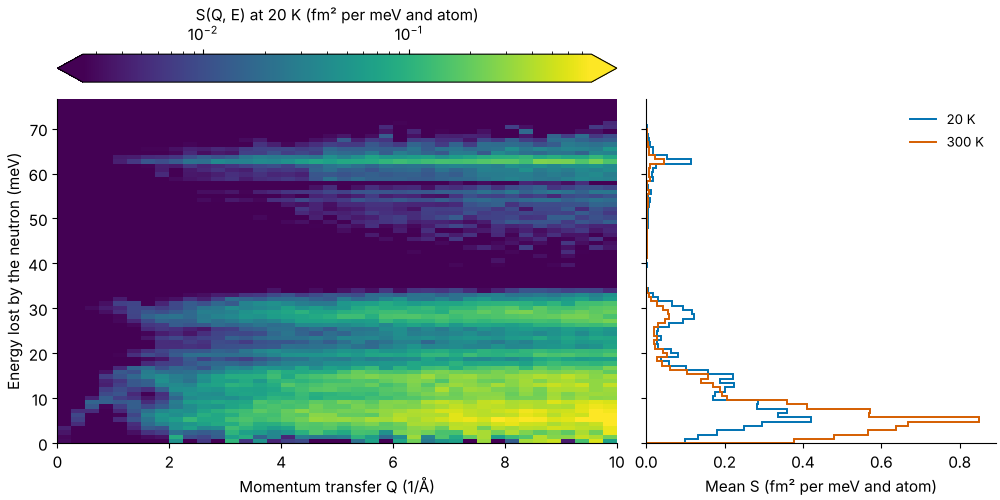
The coherent one-phonon scattering by a powder of S1 at 20 K (left, on a logarithmic scale), and its mean over Q from 2 to 10 1/Å at two temperatures (right). The speckle comes from sampling 100 vectors in each shell of Q.

These are the peaks of the mean spectrum at 20 K. A peak is a bin, 0.96 meV wide, that stands over three combined standard errors above the dip between it and any higher one. The search starts after the first bin that lies wholly above 0.1 THz, and at most the ten highest are listed.

| Energy (meV) | THz | S (fm² per meV and atom) | Standard error of S over ten batches of directions |
| --- | --- | --- | --- |
| 5.3 | 1.27 | 0.4198 | ±0.0100 |
| 12.9 | 3.12 | 0.2239 | ±0.0070 |
| 14.8 | 3.58 | 0.2210 | ±0.0064 |
| 19.6 | 4.74 | 0.0800 | ±0.0014 |
| 23.4 | 5.67 | 0.0386 | ±0.0006 |
| 28.2 | 6.82 | 0.1210 | ±0.0032 |
| 54.0 | 13.07 | 0.0109 | ±0.0005 |
| 55.9 | 13.53 | 0.0122 | ±0.0003 |
| 62.6 | 15.15 | 0.1137 | ±0.0039 |

## Limits

As a test, six supercells were drawn from the harmonic phonons' own distribution of displacements, with zero-point motion. This is the rms force that the harmonic constants miss in them, as a share of the whole, at the first of 100, 300 and 600 K where it passes 40%. The test's supercell is smaller than the phonons', and has harmonic constants of its own. A large share need not shift an element's mean frequency much.

| T (K) | All atoms of S1 | F | Xe | Hg |
| --- | --- | --- | --- | --- |
| 300 | 33% | 36% | 23% | 40% |
| 600 | 60% | 63% | 33% | 76% |

The bars cover the sampling alone. Incoherent scattering, absorption, scattering by several phonons and the modes' widths are left out, as is which Q and E an instrument can reach. With the force constants interpolated between the supercell's own wave vectors, S1 has imaginary modes down to 0.41i THz, which are left out of any sum that meets them. At q = (−1/18, 1/9, 2/9) in the conventional cell's reciprocal axes, interpolation gives 0.39i THz, and a supercell that holds that wave vector gives 0.35 THz. So that mode is an artefact of the interpolation. False softness tends to overstate the atoms' thermal motion, and makes other values that hang on the lowest modes less sure. In S1 60% of the rms force at 600 K isn't harmonic, so its values at that temperature and above are rough. For Hg in S1 40% of the rms force isn't harmonic at 300 K, so that element's motion is rough from there. No separate long-range electric term is added to the phonons, so the splitting of longitudinal from transverse optical modes is missing at Γ and rough near it. Neutrons are strongly absorbed by natural Hg, and that absorption is left out.
